# Thermoelectric transport: KEr3Te3Br18Cl4, polymorph F1

The bands are VASP's, in r²SCAN, with a Hubbard U where the polymorph has one.

The nominal charges in KEr3Te3Br18Cl4 are K +1, Er +3, Te +4, Br -1 and Cl -1.

## Thermoelectric transport in KEr3Te3Br18Cl4 (F1)

The values are means over the orderings F2-1 (34%) and F1-117 (59%), by the shares that they stand for at 300 K. The other 6% of the polymorph is left out, and may differ. Each is treated as a perfect crystal, so the scattering by disorder among them is left out. The bands, and any rates of scattering, are those of the calculation of the carriers.

## Ordering F2-1

### From the bands alone

The Seebeck coefficient S is the mean entropy that a carrier takes with it, over its charge. It depends on how the time between collisions changes with energy, and not on its size, so with few carriers, all of one kind, the bands nearly settle it. Rigid bands are filled to each doping. Two simple models show how much it hangs on the scattering: one time for all carriers, and a rate in proportion to the density of states, as sound waves give. σ/τ is the conductivity for each second of that one time. A mean S is tr(σS)/tr σ, in which each direction counts by its conductivity, so off-diagonal terms can put it outside the three entries shown. The second model's rate can turn the sign of S, which is that model's doing and no prediction. Where heat excites about as many carriers as the doping gives, electrons and holes cancel in S, which then hangs on the gap and on the ratio of their times.

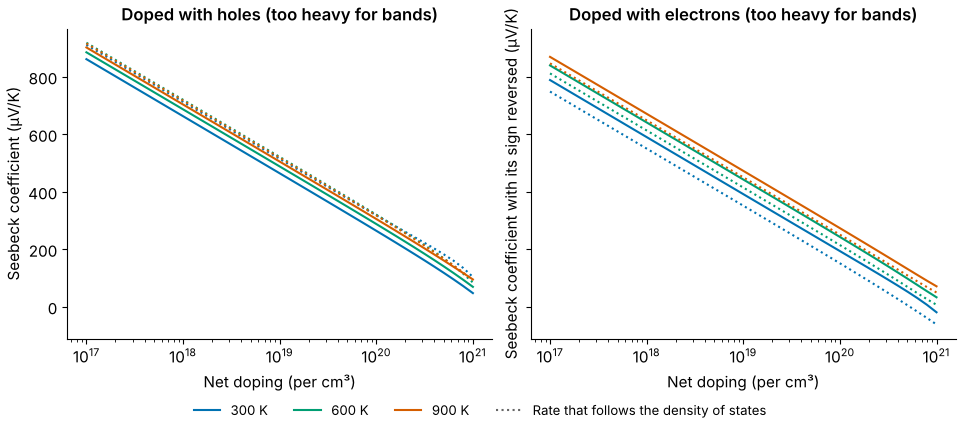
The Seebeck coefficient of ordering F2-1 of KEr3Te3Br18Cl4 (F1) from its bands alone, for grains side by side. Solid lines give every carrier the same time between collisions, and dotted ones a rate of scattering in proportion to the density of states. Where the carriers are too heavy for bands, the values are only formal.

With holes, which are too heavy for band transport, so that these are formal values, BoltzTraP2's sums give the following, with S in μV/K:

| T (K) | Net doping per cm³ | Fermi level into the band (eV) | S xx | S yy | S zz | Mean S | Mean S in the second model | σ/τ (S/(m s)) |
| --- | --- | --- | --- | --- | --- | --- | --- | --- |
| 300 | 10¹⁷ | −0.217 | +863 | +802 | +799 | +861 | +911 | 6.19×10¹⁴ |
| 300 | 3×10¹⁷ | −0.189 | +769 | +708 | +704 | +767 | +817 | 1.86×10¹⁵ |
| 300 | 10¹⁸ | −0.157 | +665 | +604 | +601 | +663 | +713 | 6.19×10¹⁵ |
| 300 | 3×10¹⁸ | −0.129 | +570 | +509 | +506 | +568 | +618 | 1.85×10¹⁶ |
| 300 | 10¹⁹ | −0.098 | +466 | +405 | +402 | +464 | +515 | 6.17×10¹⁶ |
| 300 | 3×10¹⁹ | −0.069 | +371 | +310 | +307 | +369 | +421 | 1.84×10¹⁷ |
| 300 | 10²⁰ | −0.036 | +266 | +204 | +202 | +264 | +319 | 6.00×10¹⁷ |
| 300 | 3×10²⁰ | −0.001 | +168 | +103 | +103 | +166 | +227 | 1.69×10¹⁸ |
| 300 | 10²¹ | +0.058 | +48 | −13 | +2 | +48 | +104 | 4.36×10¹⁸ |
| 600 | 10¹⁷ | −0.466 | +885 | +869 | +904 | +885 | +919 | 4.52×10¹⁴ |
| 600 | 3×10¹⁷ | −0.409 | +790 | +776 | +810 | +791 | +824 | 1.36×10¹⁵ |
| 600 | 10¹⁸ | −0.347 | +687 | +672 | +706 | +687 | +720 | 4.52×10¹⁵ |
| 600 | 3×10¹⁸ | −0.290 | +592 | +578 | +612 | +592 | +625 | 1.35×10¹⁶ |
| 600 | 10¹⁹ | −0.227 | +488 | +474 | +508 | +488 | +521 | 4.51×10¹⁶ |
| 600 | 3×10¹⁹ | −0.170 | +393 | +380 | +415 | +393 | +426 | 1.35×10¹⁷ |
| 600 | 10²⁰ | −0.105 | +288 | +277 | +315 | +288 | +321 | 4.41×10¹⁷ |
| 600 | 3×10²⁰ | −0.041 | +188 | +188 | +234 | +189 | +219 | 1.25×10¹⁸ |
| 600 | 10²¹ | +0.054 | +67 | +132 | +199 | +69 | +84 | 3.32×10¹⁸ |
| 900 | 10¹⁷ | −0.726 | +899 | +957 | +1002 | +902 | +916 | 3.43×10¹⁴ |
| 900 | 3×10¹⁷ | −0.641 | +805 | +863 | +907 | +808 | +821 | 1.03×10¹⁵ |
| 900 | 10¹⁸ | −0.547 | +701 | +760 | +804 | +704 | +717 | 3.42×10¹⁵ |
| 900 | 3×10¹⁸ | −0.462 | +606 | +665 | +709 | +609 | +623 | 1.03×10¹⁶ |
| 900 | 10¹⁹ | −0.368 | +502 | +562 | +606 | +505 | +519 | 3.42×10¹⁶ |
| 900 | 3×10¹⁹ | −0.282 | +407 | +468 | +512 | +410 | +424 | 1.02×10¹⁷ |
| 900 | 10²⁰ | −0.186 | +302 | +367 | +411 | +305 | +318 | 3.34×10¹⁷ |
| 900 | 3×10²⁰ | −0.093 | +204 | +282 | +325 | +208 | +218 | 9.50×10¹⁷ |
| 900 | 10²¹ | +0.030 | +89 | +213 | +242 | +95 | +93 | 2.55×10¹⁸ |

With four different tenths of the k-points left out of the fit, the mean S at 300 K and 10¹⁹ holes per cm³ is +464.5, +466.0, +464.5 and +464.5.

With electrons, which are too heavy for band transport, so that these are formal values, BoltzTraP2's sums give the following, with S in μV/K:

| T (K) | Net doping per cm³ | Fermi level into the band (eV) | S xx | S yy | S zz | Mean S | Mean S in the second model | σ/τ (S/(m s)) |
| --- | --- | --- | --- | --- | --- | --- | --- | --- |
| 300 | 10¹⁷ | −0.202 | −785 | −859 | −794 | −789 | −749 | 3.58×10¹⁴ |
| 300 | 3×10¹⁷ | −0.174 | −691 | −764 | −699 | −694 | −654 | 1.07×10¹⁵ |
| 300 | 10¹⁸ | −0.143 | −587 | −661 | −596 | −590 | −550 | 3.58×10¹⁵ |
| 300 | 3×10¹⁸ | −0.114 | −492 | −566 | −501 | −496 | −456 | 1.07×10¹⁶ |
| 300 | 10¹⁹ | −0.083 | −388 | −462 | −397 | −392 | −352 | 3.53×10¹⁶ |
| 300 | 3×10¹⁹ | −0.054 | −294 | −368 | −303 | −297 | −257 | 1.03×10¹⁷ |
| 300 | 10²⁰ | −0.021 | −190 | −266 | −199 | −194 | −151 | 3.08×10¹⁷ |
| 300 | 3×10²⁰ | +0.013 | −95 | −173 | −104 | −99 | −53 | 7.01×10¹⁷ |
| 300 | 10²¹ | +0.065 | +25 | −55 | +16 | +19 | +61 | 9.86×10¹⁷ |
| 600 | 10¹⁷ | −0.455 | −843 | −903 | −838 | −840 | −812 | 1.46×10¹⁴ |
| 600 | 3×10¹⁷ | −0.398 | −748 | −808 | −744 | −745 | −717 | 4.39×10¹⁴ |
| 600 | 10¹⁸ | −0.336 | −645 | −704 | −640 | −641 | −613 | 1.46×10¹⁵ |
| 600 | 3×10¹⁸ | −0.279 | −550 | −610 | −545 | −547 | −519 | 4.38×10¹⁵ |
| 600 | 10¹⁹ | −0.217 | −446 | −506 | −441 | −443 | −415 | 1.45×10¹⁶ |
| 600 | 3×10¹⁹ | −0.159 | −351 | −412 | −346 | −348 | −320 | 4.28×10¹⁶ |
| 600 | 10²⁰ | −0.095 | −247 | −307 | −241 | −243 | −215 | 1.35×10¹⁷ |
| 600 | 3×10²⁰ | −0.032 | −151 | −211 | −142 | −145 | −116 | 3.44×10¹⁷ |
| 600 | 10²¹ | +0.055 | −52 | −105 | −19 | −33 | −7 | 6.51×10¹⁷ |
| 900 | 10¹⁷ | −0.718 | −879 | −934 | −863 | −869 | −847 | 8.91×10¹³ |
| 900 | 3×10¹⁷ | −0.632 | −785 | −843 | −768 | −775 | −752 | 2.67×10¹⁴ |
| 900 | 10¹⁸ | −0.539 | −681 | −739 | −665 | −671 | −649 | 8.91×10¹⁴ |
| 900 | 3×10¹⁸ | −0.454 | −586 | −645 | −570 | −577 | −554 | 2.67×10¹⁵ |
| 900 | 10¹⁹ | −0.360 | −483 | −541 | −466 | −473 | −450 | 8.86×10¹⁵ |
| 900 | 3×10¹⁹ | −0.274 | −388 | −446 | −371 | −378 | −355 | 2.63×10¹⁶ |
| 900 | 10²⁰ | −0.178 | −284 | −343 | −266 | −274 | −251 | 8.41×10¹⁶ |
| 900 | 3×10²⁰ | −0.086 | −190 | −248 | −168 | −177 | −154 | 2.25×10¹⁷ |
| 900 | 10²¹ | +0.034 | −91 | −148 | −54 | −71 | −50 | 5.04×10¹⁷ |

With four different tenths of the k-points left out of the fit, the mean S at 300 K and 10¹⁹ electrons per cm³ is −391.8, −391.0, −390.8 and −392.0.

## Ordering F1-117

### From the bands alone

The Seebeck coefficient S is the mean entropy that a carrier takes with it, over its charge. It depends on how the time between collisions changes with energy, and not on its size, so with few carriers, all of one kind, the bands nearly settle it. Rigid bands are filled to each doping. Two simple models show how much it hangs on the scattering: one time for all carriers, and a rate in proportion to the density of states, as sound waves give. σ/τ is the conductivity for each second of that one time. A mean S is tr(σS)/tr σ, in which each direction counts by its conductivity, so off-diagonal terms can put it outside the three entries shown. The second model's rate can turn the sign of S, which is that model's doing and no prediction. Where heat excites about as many carriers as the doping gives, electrons and holes cancel in S, which then hangs on the gap and on the ratio of their times.

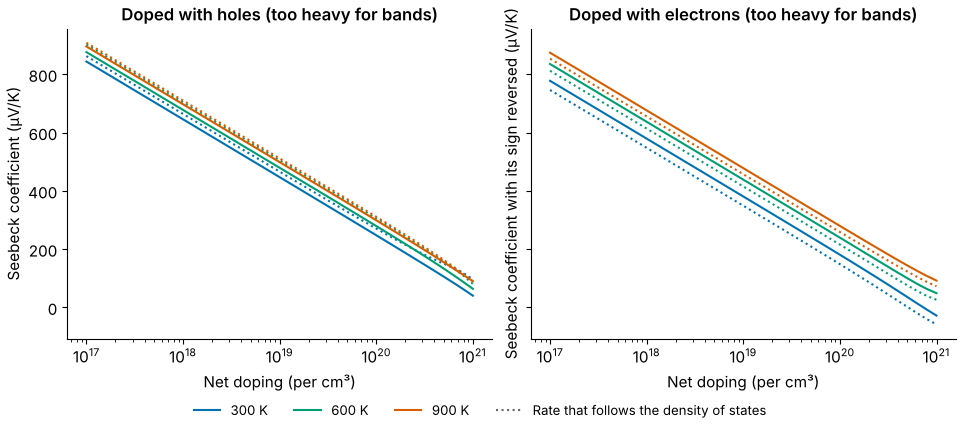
The Seebeck coefficient of ordering F1-117 of KEr3Te3Br18Cl4 (F1) from its bands alone, for grains side by side. Solid lines give every carrier the same time between collisions, and dotted ones a rate of scattering in proportion to the density of states. Where the carriers are too heavy for bands, the values are only formal.

With holes, which are too heavy for band transport, so that these are formal values, BoltzTraP2's sums give the following, with S in μV/K:

| T (K) | Net doping per cm³ | Fermi level into the band (eV) | S xx | S yy | S zz | Mean S | Mean S in the second model | σ/τ (S/(m s)) |
| --- | --- | --- | --- | --- | --- | --- | --- | --- |
| 300 | 10¹⁷ | −0.212 | +845 | +804 | +783 | +844 | +863 | 7.42×10¹⁴ |
| 300 | 3×10¹⁷ | −0.183 | +750 | +709 | +689 | +749 | +768 | 2.23×10¹⁵ |
| 300 | 10¹⁸ | −0.152 | +646 | +605 | +585 | +646 | +664 | 7.42×10¹⁵ |
| 300 | 3×10¹⁸ | −0.123 | +551 | +511 | +491 | +551 | +570 | 2.22×10¹⁶ |
| 300 | 10¹⁹ | −0.092 | +448 | +407 | +387 | +447 | +466 | 7.39×10¹⁶ |
| 300 | 3×10¹⁹ | −0.063 | +353 | +313 | +293 | +352 | +372 | 2.20×10¹⁷ |
| 300 | 10²⁰ | −0.029 | +248 | +210 | +191 | +248 | +271 | 7.14×10¹⁷ |
| 300 | 3×10²⁰ | +0.006 | +152 | +120 | +106 | +151 | +185 | 1.98×10¹⁸ |
| 300 | 10²¹ | +0.069 | +40 | +44 | +52 | +40 | +96 | 4.79×10¹⁸ |
| 600 | 10¹⁷ | −0.458 | +876 | +901 | +951 | +876 | +903 | 5.24×10¹⁴ |
| 600 | 3×10¹⁷ | −0.401 | +781 | +807 | +857 | +782 | +808 | 1.57×10¹⁵ |
| 600 | 10¹⁸ | −0.339 | +677 | +704 | +753 | +678 | +704 | 5.24×10¹⁵ |
| 600 | 3×10¹⁸ | −0.282 | +583 | +609 | +659 | +583 | +609 | 1.57×10¹⁶ |
| 600 | 10¹⁹ | −0.219 | +479 | +506 | +556 | +479 | +506 | 5.22×10¹⁶ |
| 600 | 3×10¹⁹ | −0.162 | +384 | +412 | +464 | +384 | +411 | 1.56×10¹⁷ |
| 600 | 10²⁰ | −0.097 | +279 | +311 | +367 | +279 | +306 | 5.08×10¹⁷ |
| 600 | 3×10²⁰ | −0.032 | +180 | +226 | +295 | +181 | +208 | 1.43×10¹⁸ |
| 600 | 10²¹ | +0.064 | +62 | +164 | +258 | +64 | +81 | 3.64×10¹⁸ |
| 900 | 10¹⁷ | −0.717 | +894 | +979 | +1055 | +896 | +908 | 3.88×10¹⁴ |
| 900 | 3×10¹⁷ | −0.632 | +799 | +885 | +960 | +801 | +814 | 1.16×10¹⁵ |
| 900 | 10¹⁸ | −0.539 | +695 | +782 | +857 | +697 | +710 | 3.88×10¹⁵ |
| 900 | 3×10¹⁸ | −0.453 | +600 | +687 | +762 | +603 | +615 | 1.16×10¹⁶ |
| 900 | 10¹⁹ | −0.360 | +497 | +584 | +659 | +499 | +511 | 3.87×10¹⁶ |
| 900 | 3×10¹⁹ | −0.274 | +402 | +490 | +565 | +404 | +416 | 1.15×10¹⁷ |
| 900 | 10²⁰ | −0.178 | +297 | +388 | +463 | +299 | +311 | 3.77×10¹⁷ |
| 900 | 3×10²⁰ | −0.084 | +199 | +300 | +374 | +202 | +212 | 1.06×10¹⁸ |
| 900 | 10²¹ | +0.039 | +85 | +214 | +276 | +90 | +90 | 2.78×10¹⁸ |

With four different tenths of the k-points left out of the fit, the mean S at 300 K and 10¹⁹ holes per cm³ is +447.0, +447.0, +446.9 and +447.2.

With electrons, which are too heavy for band transport, so that these are formal values, BoltzTraP2's sums give the following, with S in μV/K:

| T (K) | Net doping per cm³ | Fermi level into the band (eV) | S xx | S yy | S zz | Mean S | Mean S in the second model | σ/τ (S/(m s)) |
| --- | --- | --- | --- | --- | --- | --- | --- | --- |
| 300 | 10¹⁷ | −0.203 | −781 | −826 | −773 | −778 | −746 | 2.17×10¹⁴ |
| 300 | 3×10¹⁷ | −0.175 | −687 | −732 | −679 | −683 | −652 | 6.50×10¹⁴ |
| 300 | 10¹⁸ | −0.143 | −583 | −628 | −575 | −579 | −548 | 2.16×10¹⁵ |
| 300 | 3×10¹⁸ | −0.115 | −488 | −533 | −480 | −485 | −453 | 6.47×10¹⁵ |
| 300 | 10¹⁹ | −0.084 | −384 | −430 | −376 | −381 | −349 | 2.13×10¹⁶ |
| 300 | 3×10¹⁹ | −0.055 | −289 | −337 | −281 | −286 | −254 | 6.17×10¹⁶ |
| 300 | 10²⁰ | −0.021 | −184 | −239 | −176 | −181 | −149 | 1.83×10¹⁷ |
| 300 | 3×10²⁰ | +0.013 | −85 | −157 | −79 | −83 | −49 | 3.96×10¹⁷ |
| 300 | 10²¹ | +0.068 | +33 | −65 | +30 | +28 | +58 | 4.69×10¹⁷ |
| 600 | 10¹⁷ | −0.454 | −843 | −896 | −824 | −835 | −812 | 8.65×10¹³ |
| 600 | 3×10¹⁷ | −0.397 | −748 | −801 | −730 | −741 | −718 | 2.59×10¹⁴ |
| 600 | 10¹⁸ | −0.335 | −644 | −698 | −626 | −637 | −614 | 8.64×10¹⁴ |
| 600 | 3×10¹⁸ | −0.278 | −550 | −603 | −531 | −542 | −519 | 2.59×10¹⁵ |
| 600 | 10¹⁹ | −0.215 | −446 | −500 | −427 | −439 | −415 | 8.57×10¹⁵ |
| 600 | 3×10¹⁹ | −0.158 | −351 | −405 | −332 | −344 | −320 | 2.53×10¹⁶ |
| 600 | 10²⁰ | −0.094 | −247 | −302 | −227 | −239 | −216 | 7.90×10¹⁶ |
| 600 | 3×10²⁰ | −0.030 | −154 | −209 | −128 | −144 | −120 | 1.98×10¹⁷ |
| 600 | 10²¹ | +0.059 | −71 | −107 | −10 | −49 | −26 | 3.70×10¹⁷ |
| 900 | 10¹⁷ | −0.715 | −887 | −931 | −854 | −874 | −854 | 5.38×10¹³ |
| 900 | 3×10¹⁷ | −0.630 | −792 | −840 | −760 | −780 | −759 | 1.61×10¹⁴ |
| 900 | 10¹⁸ | −0.536 | −689 | −737 | −657 | −676 | −656 | 5.38×10¹⁴ |
| 900 | 3×10¹⁸ | −0.451 | −594 | −642 | −562 | −582 | −561 | 1.61×10¹⁵ |
| 900 | 10¹⁹ | −0.358 | −490 | −539 | −458 | −478 | −457 | 5.35×10¹⁵ |
| 900 | 3×10¹⁹ | −0.272 | −396 | −444 | −364 | −383 | −363 | 1.59×10¹⁶ |
| 900 | 10²⁰ | −0.176 | −293 | −341 | −259 | −280 | −259 | 5.08×10¹⁶ |
| 900 | 3×10²⁰ | −0.083 | −201 | −247 | −162 | −186 | −165 | 1.36×10¹⁷ |
| 900 | 10²¹ | +0.039 | −111 | −149 | −54 | −92 | −73 | 3.16×10¹⁷ |

With four different tenths of the k-points left out of the fit, the mean S at 300 K and 10¹⁹ electrons per cm³ is −380.6, −380.7, −380.5 and −380.7.

### Limits

The error bar on a Seebeck coefficient from the bands alone is its largest change when a tenth of the k-points is left out of the fit. That covers the sampling alone, and not the functional or the model. Two of the holes' bands meet within 0.1 eV of the edge. The series rounds such a crossing, which can move the mass by more than its error bar. Two of the electrons' bands meet within 0.1 eV of the edge. The series rounds such a crossing, which can move the mass by more than its error bar. Spin–orbit coupling is left out of F2-1 and F1-117, though heavy elements make up much of a band edge in the run that relaxed the cell, so that side's mass is uncertain. The 4f electrons are held in the core, so their levels and moments, which may trap or scatter carriers, are left out. No power factor of F2-1 is given for holes. The holes' conductivity mass is over 3 electron masses, so they would go only about an atomic spacing between collisions, and band transport doesn't describe them. No power factor of F2-1 is given for electrons. The electrons' conductivity mass is over 3 electron masses, so they would go only about an atomic spacing between collisions, and band transport doesn't describe them. The holes are so heavy that they may hop, and the Seebeck coefficient of a band then doesn't apply. The electrons are so heavy that they may hop, and the Seebeck coefficient of a band then doesn't apply. The bands are taken as rigid, and as they are at 0 K. Whether the crystal can be doped so far, or survives these temperatures, isn't decided here.
